# The melt: density, structure, diffusion and viscosity: AcV9Sn2, polymorph F1

AcV9Sn2 is treated as an alloy, with no charges.

Classical molecular dynamics of the melt in the open learned potential PET-OMat (pet-omat-s v1.0.0), which learned PBE and PBE+U, with diffusion from mean squared displacements and viscosity from the Green–Kubo relation. A melt has no memory of a polymorph, so this holds for the composition. The box holds 108 atoms for 41 ps, so the melt cannot part into two liquids or lose a gas as a real one might, and diffusion in so small a box is somewhat too slow. The nuclei are classical, and the potential has no explicit electrons. PET-OMat has no spin–orbit coupling, and no bar covers that. The atomic mass is taken as 227 for Ac, and the heat and damage of radioactive decay are left out.

A box of 108 atoms was melted at 2428 K and drawn out into a cube. Copies were run at 1.05, 1.2 and 1.35 times 1780 K, from which a slab of polymorph F1 showed signs of melting beside its melt in the runs on the crystal. The melting point may lie well below that. Each settled for 6 ps and was measured for 10 ps at zero pressure, and then ran for 25 ps at its mean volume with a weak thermostat. The time step was 3 fs.

A run is left out if it swelled to over 2.5 times the volume of the crystal at rest, as when something boils off, or if its volume drifted steadily by over 6% from the first three tenths of the measured stretch to the last three. So is any run hotter than one that swelled.

| T (K) | Volume over the crystal's | Drift (%) | Kept |
| --- | --- | --- | --- |
| 1870 | 1.13 ± 0.01 | 2.2 | yes |
| 2140 | 1.14 ± 0.01 | -0.5 | yes |
| 2400 | 1.14 ± 0.01 | 0.0 | yes |

## Density and heat capacity

The enthalpy is measured from the crystal at rest, whose volume is 18.10 Å³ per atom. Errors are from five blocks, and are doubled, since a melt's blocks are correlated. The density is 1.66054 × 76.910/V, where 76.910 is the mean atomic mass.

| T set (K) | T found (K) | Enthalpy (meV/atom) | V (Å³/atom) | Density (g/cm³) |
| --- | --- | --- | --- | --- |
| 1870 | 1904 | 797.9 ± 27.9 | 20.39 ± 0.24 | 6.264 ± 0.073 |
| 2140 | 2180 | 886.0 ± 9.1 | 20.66 ± 0.13 | 6.182 ± 0.039 |
| 2400 | 2381 | 961.8 ± 21.4 | 20.67 ± 0.14 | 6.179 ± 0.041 |

A melt that is still settling, or boiling, shows a drift. These are successive tenths of each measured stretch, as the enthalpy and V.

| Tenth | 1870 K | 2140 K | 2400 K |
| --- | --- | --- | --- |
| 1 | 808.3, 20.10 | 873.7, 20.62 | 1009.4, 20.62 |
| 2 | 776.7, 20.35 | 896.0, 20.99 | 981.2, 20.76 |
| 3 | 768.6, 20.05 | 883.8, 20.65 | 977.5, 20.94 |
| 4 | 770.2, 20.15 | 898.6, 20.51 | 956.0, 20.43 |
| 5 | 784.5, 20.36 | 888.3, 20.71 | 932.1, 20.24 |
| 6 | 764.2, 20.47 | 871.2, 20.22 | 929.8, 20.81 |
| 7 | 823.3, 20.71 | 891.6, 20.82 | 961.3, 20.57 |
| 8 | 865.5, 20.87 | 899.6, 20.75 | 937.7, 21.03 |
| 9 | 845.4, 20.75 | 887.5, 20.54 | 987.1, 21.03 |
| 10 | 784.2, 20.23 | 875.2, 20.68 | 955.2, 20.28 |

A straight line's slope is Σ (T − T̄) y / Σ (T − T̄)², with the temperatures found, and its error is from the points' errors or their scatter, whichever is larger. With y = ln V the expansion is 3.41/114702 = 30 ± 29 × 10⁻⁶/K, and with y the enthalpy the heat capacity is 39243/114702 = 0.3421 meV/K per atom, or 3.97 ± 0.86 k.

## Structure

g(r) is the density of one element's atoms at a distance r from another's, over their mean density. It was gathered in steps of 0.05 Å, and is printed in steps of 0.1 Å from the first that isn't empty.

At 1870 K:

| r (Å) | V–V | V–Sn | V–Ac | Sn–Sn | Sn–Ac | Ac–Ac |
| --- | --- | --- | --- | --- | --- | --- |
| 1.75 | 0.01 | 0 | 0 | 0 | 0 | 0 |
| 1.85 | 0.01 | 0 | 0 | 0 | 0 | 0 |
| 1.95 | 0.12 | 0 | 0 | 0 | 0 | 0 |
| 2.05 | 0.31 | 0 | 0 | 0 | 0 | 0 |
| 2.15 | 0.77 | 0 | 0 | 0 | 0 | 0 |
| 2.25 | 1.39 | 0.01 | 0 | 0 | 0 | 0 |
| 2.35 | 2.15 | 0.03 | 0 | 0 | 0 | 0 |
| 2.45 | 2.79 | 0.20 | 0.01 | 0 | 0 | 0 |
| 2.55 | 3.01 | 0.63 | 0.01 | 0.03 | 0 | 0 |
| 2.65 | 3.19 | 1.24 | 0.02 | 0.24 | 0 | 0 |
| 2.75 | 3.02 | 1.69 | 0.07 | 0.49 | 0.04 | 0 |
| 2.85 | 2.72 | 1.96 | 0.18 | 0.89 | 0.12 | 0 |
| 2.95 | 2.22 | 1.98 | 0.26 | 1.08 | 0.58 | 0 |
| 3.05 | 1.80 | 1.56 | 0.46 | 1.04 | 1.36 | 0 |
| 3.15 | 1.45 | 1.22 | 0.51 | 1.33 | 2.69 | 0.07 |
| 3.25 | 1.13 | 0.96 | 0.79 | 1.45 | 4.01 | 0.13 |
| 3.35 | 0.95 | 0.77 | 0.85 | 1.61 | 4.94 | 0.54 |
| 3.45 | 0.74 | 0.60 | 0.85 | 1.63 | 5.42 | 0.34 |
| 3.55 | 0.69 | 0.50 | 0.77 | 1.45 | 4.48 | 0.80 |
| 3.65 | 0.59 | 0.47 | 0.70 | 1.08 | 4.00 | 1.42 |
| 3.75 | 0.60 | 0.42 | 0.76 | 1.43 | 3.52 | 1.92 |
| 3.85 | 0.65 | 0.40 | 0.77 | 1.13 | 2.57 | 1.91 |
| 3.95 | 0.77 | 0.37 | 0.64 | 1.15 | 2.35 | 2.68 |
| 4.05 | 0.89 | 0.41 | 0.63 | 1.00 | 1.78 | 2.64 |
| 4.15 | 1.01 | 0.53 | 0.53 | 1.10 | 1.48 | 2.82 |
| 4.25 | 1.17 | 0.56 | 0.58 | 1.16 | 1.28 | 2.39 |
| 4.35 | 1.30 | 0.63 | 0.50 | 1.14 | 0.91 | 2.32 |
| 4.45 | 1.36 | 0.68 | 0.49 | 1.13 | 1.03 | 2.56 |
| 4.55 | 1.44 | 0.78 | 0.53 | 1.41 | 0.77 | 2.06 |
| 4.65 | 1.51 | 0.90 | 0.46 | 1.11 | 0.75 | 1.91 |
| 4.75 | 1.47 | 0.98 | 0.53 | 1.18 | 0.64 | 2.12 |
| 4.85 | 1.45 | 1.02 | 0.59 | 1.03 | 0.56 | 1.79 |
| 4.95 | 1.44 | 0.99 | 0.64 | 1.05 | 0.56 | 1.46 |
| 5.05 | 1.39 | 1.06 | 0.68 | 1.09 | 0.56 | 1.27 |
| 5.15 | 1.32 | 1.04 | 0.79 | 1.08 | 0.65 | 1.10 |
| 5.25 | 1.23 | 1.03 | 0.83 | 1.18 | 0.61 | 1.25 |
| 5.35 | 1.15 | 1.05 | 0.92 | 1.05 | 0.65 | 1.32 |
| 5.45 | 1.10 | 1.03 | 1.00 | 0.84 | 0.68 | 1.12 |
| 5.55 | 1.03 | 1.00 | 1.09 | 1.09 | 0.74 | 1.34 |
| 5.65 | 0.97 | 0.94 | 1.09 | 1.10 | 0.83 | 0.89 |
| 5.75 | 0.89 | 0.92 | 1.11 | 1.04 | 0.90 | 0.67 |
| 5.85 | 0.87 | 0.91 | 1.15 | 1.15 | 0.99 | 0.75 |
| 5.95 | 0.82 | 0.85 | 1.12 | 0.90 | 1.02 | 0.59 |

At 2140 K:

| r (Å) | V–V | V–Sn | V–Ac | Sn–Sn | Sn–Ac | Ac–Ac |
| --- | --- | --- | --- | --- | --- | --- |
| 1.85 | 0.03 | 0 | 0 | 0 | 0 | 0 |
| 1.95 | 0.14 | 0 | 0 | 0 | 0 | 0 |
| 2.05 | 0.40 | 0 | 0 | 0 | 0 | 0 |
| 2.15 | 0.85 | 0 | 0 | 0 | 0 | 0 |
| 2.25 | 1.49 | 0.01 | 0 | 0 | 0 | 0 |
| 2.35 | 2.14 | 0.04 | 0 | 0 | 0 | 0 |
| 2.45 | 2.73 | 0.26 | 0 | 0.06 | 0 | 0 |
| 2.55 | 3.13 | 0.67 | 0.02 | 0.03 | 0 | 0 |
| 2.65 | 3.09 | 1.23 | 0.03 | 0.24 | 0.02 | 0 |
| 2.75 | 2.88 | 1.69 | 0.12 | 0.47 | 0.02 | 0 |
| 2.85 | 2.59 | 1.79 | 0.20 | 0.95 | 0.23 | 0 |
| 2.95 | 2.12 | 1.63 | 0.31 | 1.26 | 0.75 | 0 |
| 3.05 | 1.73 | 1.49 | 0.40 | 1.35 | 1.97 | 0 |
| 3.15 | 1.50 | 1.23 | 0.57 | 1.31 | 2.57 | 0.14 |
| 3.25 | 1.21 | 0.98 | 0.63 | 1.39 | 4.16 | 0.13 |
| 3.35 | 0.96 | 0.75 | 0.79 | 1.44 | 4.78 | 0.19 |
| 3.45 | 0.85 | 0.64 | 0.75 | 1.53 | 4.91 | 0.69 |
| 3.55 | 0.75 | 0.54 | 0.91 | 1.28 | 4.49 | 0.98 |
| 3.65 | 0.68 | 0.50 | 0.80 | 1.08 | 3.89 | 1.13 |
| 3.75 | 0.67 | 0.44 | 0.69 | 1.12 | 3.61 | 1.94 |
| 3.85 | 0.71 | 0.44 | 0.67 | 1.13 | 2.45 | 1.29 |
| 3.95 | 0.83 | 0.43 | 0.66 | 1.04 | 2.24 | 2.28 |
| 4.05 | 0.91 | 0.49 | 0.58 | 1.10 | 1.83 | 2.71 |
| 4.15 | 1.04 | 0.54 | 0.59 | 1.17 | 1.59 | 2.50 |
| 4.25 | 1.15 | 0.57 | 0.51 | 1.02 | 1.41 | 2.46 |
| 4.35 | 1.22 | 0.67 | 0.47 | 1.31 | 1.03 | 2.62 |
| 4.45 | 1.36 | 0.70 | 0.48 | 1.18 | 0.83 | 2.63 |
| 4.55 | 1.36 | 0.76 | 0.50 | 1.28 | 0.92 | 2.02 |
| 4.65 | 1.46 | 0.88 | 0.51 | 1.18 | 0.71 | 2.25 |
| 4.75 | 1.51 | 0.88 | 0.54 | 1.06 | 0.72 | 1.97 |
| 4.85 | 1.48 | 0.93 | 0.59 | 1.17 | 0.72 | 1.69 |
| 4.95 | 1.43 | 1.00 | 0.63 | 0.90 | 0.78 | 1.45 |
| 5.05 | 1.37 | 1.01 | 0.76 | 1.07 | 0.62 | 1.50 |
| 5.15 | 1.31 | 1.01 | 0.74 | 1.06 | 0.47 | 1.13 |
| 5.25 | 1.23 | 1.06 | 0.77 | 1.03 | 0.61 | 1.49 |
| 5.35 | 1.15 | 1.03 | 0.90 | 1.17 | 0.75 | 1.01 |
| 5.45 | 1.09 | 0.98 | 0.96 | 0.99 | 0.79 | 0.76 |
| 5.55 | 1.03 | 0.99 | 0.99 | 0.92 | 0.82 | 1.09 |
| 5.65 | 1.01 | 0.96 | 1.08 | 0.94 | 0.84 | 1.16 |
| 5.75 | 0.92 | 0.91 | 1.12 | 1.02 | 0.95 | 1.04 |
| 5.85 | 0.91 | 0.92 | 1.10 | 1.02 | 0.84 | 0.98 |
| 5.95 | 0.86 | 0.90 | 1.10 | 1.27 | 0.93 | 0.91 |

At 2400 K:

| r (Å) | V–V | V–Sn | V–Ac | Sn–Sn | Sn–Ac | Ac–Ac |
| --- | --- | --- | --- | --- | --- | --- |
| 1.75 | 0.02 | 0 | 0 | 0 | 0 | 0 |
| 1.85 | 0.07 | 0 | 0 | 0 | 0 | 0 |
| 1.95 | 0.22 | 0 | 0 | 0 | 0 | 0 |
| 2.05 | 0.49 | 0 | 0 | 0 | 0 | 0 |
| 2.15 | 0.90 | 0 | 0 | 0 | 0 | 0 |
| 2.25 | 1.55 | 0.01 | 0 | 0 | 0 | 0 |
| 2.35 | 2.16 | 0.11 | 0 | 0 | 0 | 0 |
| 2.45 | 2.66 | 0.32 | 0.01 | 0.03 | 0 | 0 |
| 2.55 | 2.81 | 0.83 | 0.03 | 0.03 | 0 | 0 |
| 2.65 | 2.91 | 1.29 | 0.10 | 0.41 | 0 | 0 |
| 2.75 | 2.56 | 1.57 | 0.15 | 0.56 | 0.07 | 0 |
| 2.85 | 2.38 | 1.80 | 0.23 | 1.07 | 0.50 | 0 |
| 2.95 | 2.09 | 1.58 | 0.36 | 1.46 | 0.91 | 0 |
| 3.05 | 1.81 | 1.42 | 0.51 | 1.51 | 1.86 | 0.07 |
| 3.15 | 1.45 | 1.21 | 0.65 | 1.62 | 2.88 | 0.21 |
| 3.25 | 1.20 | 0.88 | 0.76 | 1.32 | 4.04 | 0.26 |
| 3.35 | 0.95 | 0.83 | 0.93 | 1.32 | 4.10 | 1.10 |
| 3.45 | 0.83 | 0.70 | 0.87 | 1.47 | 4.48 | 1.21 |
| 3.55 | 0.75 | 0.62 | 0.79 | 1.43 | 4.15 | 0.82 |
| 3.65 | 0.73 | 0.57 | 0.82 | 1.52 | 3.58 | 1.69 |
| 3.75 | 0.77 | 0.48 | 0.62 | 1.23 | 3.14 | 1.85 |
| 3.85 | 0.76 | 0.46 | 0.77 | 1.02 | 2.47 | 2.31 |
| 3.95 | 0.83 | 0.46 | 0.67 | 0.88 | 2.16 | 2.06 |
| 4.05 | 0.89 | 0.51 | 0.69 | 1.06 | 1.90 | 2.17 |
| 4.15 | 1.00 | 0.55 | 0.61 | 1.09 | 1.66 | 2.27 |
| 4.25 | 1.12 | 0.59 | 0.57 | 1.23 | 1.39 | 2.47 |
| 4.35 | 1.21 | 0.65 | 0.53 | 1.06 | 1.14 | 2.39 |
| 4.45 | 1.28 | 0.74 | 0.52 | 1.12 | 0.87 | 2.08 |
| 4.55 | 1.36 | 0.77 | 0.51 | 1.10 | 0.89 | 2.08 |
| 4.65 | 1.38 | 0.87 | 0.56 | 1.05 | 0.91 | 1.77 |
| 4.75 | 1.42 | 0.88 | 0.60 | 0.94 | 0.86 | 1.55 |
| 4.85 | 1.38 | 0.96 | 0.65 | 0.96 | 0.72 | 1.05 |
| 4.95 | 1.39 | 1.00 | 0.66 | 0.95 | 0.77 | 1.40 |
| 5.05 | 1.35 | 1.03 | 0.76 | 1.20 | 0.65 | 1.29 |
| 5.15 | 1.26 | 1.03 | 0.72 | 1.05 | 0.76 | 1.42 |
| 5.25 | 1.20 | 1.05 | 0.87 | 1.02 | 0.60 | 0.99 |
| 5.35 | 1.15 | 1.01 | 0.90 | 1.08 | 0.68 | 1.13 |
| 5.45 | 1.06 | 1.00 | 0.99 | 1.12 | 0.76 | 1.09 |
| 5.55 | 1.05 | 1.03 | 1.06 | 1.00 | 0.91 | 0.83 |
| 5.65 | 1.02 | 0.93 | 1.08 | 1.03 | 0.82 | 0.99 |
| 5.75 | 0.91 | 0.94 | 1.05 | 0.99 | 0.90 | 0.83 |
| 5.85 | 0.92 | 0.96 | 1.08 | 1.03 | 1.07 | 0.94 |
| 5.95 | 0.91 | 0.91 | 1.14 | 1.05 | 1.12 | 1.14 |

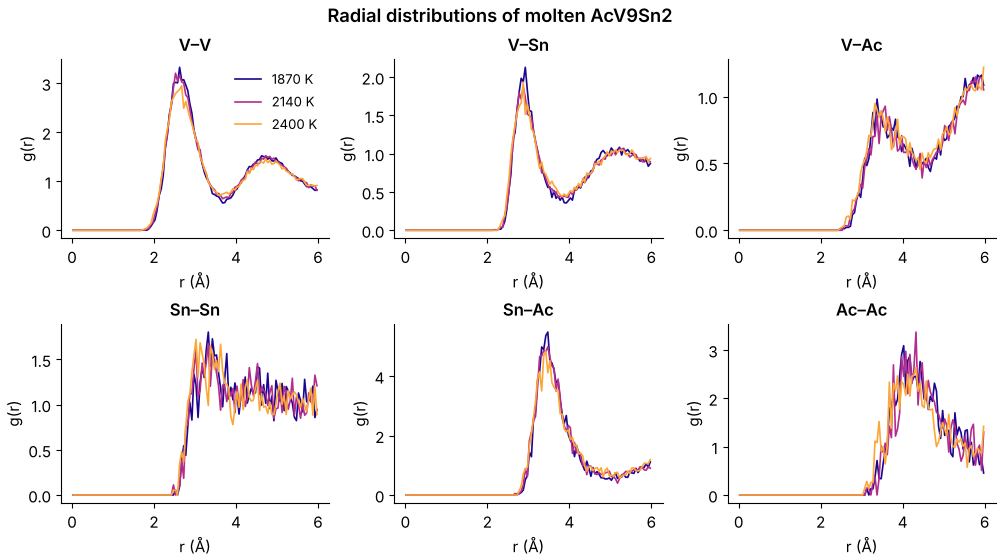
The radial distribution of each pair of elements in molten AcV9Sn2, at 1870, 2140 and 2400 K.

The number of neighbours is the integral of 4πr²ρ g(r) out to the minimum after the first peak, on the finer steps. A peak under 0.8 doesn't count, and a pair is left out unless g(r), smoothed, then falls to under 1 and under 0.6 of the peak within the range gathered.

| T (K) | Pair | Peak (Å) | Height | Minimum (Å) | Of the second round the first | Of the first round the second |
| --- | --- | --- | --- | --- | --- | --- |
| 1870 | V–V | 2.62 | 3.3 | 3.75 | 10.65 | 10.65 |
| 2140 | V–V | 2.53 | 3.2 | 3.75 | 10.63 | 10.63 |
| 2400 | V–V | 2.68 | 2.9 | 3.65 | 9.91 | 9.91 |
| 1870 | V–Sn | 2.93 | 2.1 | 3.95 | 1.43 | 6.46 |
| 2140 | V–Sn | 2.88 | 1.9 | 3.85 | 1.33 | 6.00 |
| 2400 | V–Sn | 2.88 | 1.9 | 3.90 | 1.40 | 6.31 |
| 1870 | V–Ac | 3.38 | 1.0 | 4.70 | 0.84 | 7.53 |
| 2140 | V–Ac | 3.58 | 0.9 | 4.50 | 0.71 | 6.35 |
| 2400 | V–Ac | 3.33 | 1.0 | 4.45 | 0.74 | 6.62 |
| 1870 | Sn–Sn | 3.33 | 1.8 | 5.45 | 5.62 | 5.62 |
| 2400 | Sn–Sn | 3.03 | 1.7 | 3.95 | 1.84 | 1.84 |
| 1870 | Sn–Ac | 3.48 | 5.5 | 4.95 | 3.20 | 6.41 |
| 2140 | Sn–Ac | 3.48 | 5.0 | 5.20 | 3.41 | 6.82 |
| 2400 | Sn–Ac | 3.43 | 4.8 | 5.30 | 3.47 | 6.94 |
| 2400 | Ac–Ac | 4.33 | 2.6 | 5.60 | 3.68 | 3.68 |

## Diffusion

The mean squared displacement of V, in Å²:

| Time (ps) | 1870 K | 2140 K | 2400 K |
| --- | --- | --- | --- |
| 0.1 | 0.45 | 0.52 | 0.62 |
| 0.2 | 0.72 | 0.87 | 1.11 |
| 0.3 | 0.95 | 1.18 | 1.54 |
| 0.5 | 1.36 | 1.76 | 2.37 |
| 0.8 | 1.93 | 2.60 | 3.54 |
| 1.1 | 2.50 | 3.42 | 4.70 |
| 1.7 | 3.62 | 5.02 | 6.99 |
| 2.5 | 5.06 | 7.10 | 9.99 |
| 3.8 | 7.38 | 10.33 | 14.75 |
| 5.0 | 9.53 | 13.19 | 19.37 |
| 6.2 | 11.46 | 15.82 | 23.83 |
| 7.5 | 13.75 | 18.32 | 28.57 |
| 8.8 | 15.86 | 21.09 | 33.18 |
| 10.0 | 18.06 | 23.42 | 37.64 |

The mean squared displacement of Sn, in Å²:

| Time (ps) | 1870 K | 2140 K | 2400 K |
| --- | --- | --- | --- |
| 0.1 | 0.28 | 0.32 | 0.38 |
| 0.2 | 0.67 | 0.77 | 0.92 |
| 0.3 | 0.94 | 1.12 | 1.37 |
| 0.5 | 1.33 | 1.68 | 2.18 |
| 0.8 | 1.81 | 2.34 | 3.28 |
| 1.1 | 2.28 | 3.03 | 4.33 |
| 1.7 | 3.19 | 4.36 | 6.36 |
| 2.5 | 4.26 | 5.98 | 9.09 |
| 3.8 | 6.20 | 8.44 | 13.66 |
| 5.0 | 8.20 | 11.11 | 18.30 |
| 6.2 | 9.94 | 13.23 | 22.18 |
| 7.5 | 11.68 | 15.70 | 26.56 |
| 8.8 | 13.19 | 18.22 | 30.71 |
| 10.0 | 14.41 | 20.76 | 35.08 |

The mean squared displacement of Ac, in Å²:

| Time (ps) | 1870 K | 2140 K | 2400 K |
| --- | --- | --- | --- |
| 0.1 | 0.18 | 0.19 | 0.23 |
| 0.2 | 0.54 | 0.57 | 0.69 |
| 0.3 | 0.85 | 0.92 | 1.13 |
| 0.5 | 1.23 | 1.44 | 1.81 |
| 0.8 | 1.58 | 2.06 | 2.69 |
| 1.1 | 1.91 | 2.59 | 3.52 |
| 1.7 | 2.62 | 3.54 | 5.06 |
| 2.5 | 3.42 | 4.66 | 7.08 |
| 3.8 | 4.70 | 6.60 | 9.97 |
| 5.0 | 6.14 | 7.72 | 12.23 |
| 6.2 | 7.48 | 8.99 | 13.84 |
| 7.5 | 8.54 | 10.59 | 16.43 |
| 8.8 | 9.78 | 12.16 | 18.40 |
| 10.0 | 10.92 | 12.67 | 20.33 |

D is a sixth of the slope between a tenth and four tenths of the run, with an error from resampling the atoms. The table has it in 10⁻⁵ cm²/s, which is a tenth of an Å²/ps.

| Element | 1870 K | 2140 K | 2400 K |
| --- | --- | --- | --- |
| V | 2.85 ± 0.22 | 3.59 ± 0.24 | 6.12 ± 0.51 |
| Sn | 2.27 ± 0.35 | 3.25 ± 0.48 | 5.71 ± 0.64 |
| Ac | 1.66 ± 0.36 | 1.80 ± 0.46 | 2.89 ± 0.36 |

## Viscosity

The viscosity is V/kT times the integral of a shear stress's correlation with itself. Five independent shear stresses were followed, each in two halves of the run, and the error is the standard error of those ten. The table has the integral in mPa s against its upper limit.

| Limit (ps) | 1870 K | 2140 K | 2400 K |
| --- | --- | --- | --- |
| 0.2 | 3.11 ± 0.53 | 2.52 ± 0.30 | 2.00 ± 0.28 |
| 0.4 | 4.19 ± 0.98 | 3.57 ± 0.61 | 2.34 ± 0.50 |
| 0.6 | 4.73 ± 1.45 | 4.21 ± 0.93 | 2.55 ± 0.67 |
| 0.8 | 5.45 ± 1.86 | 4.76 ± 1.25 | 2.80 ± 0.90 |
| 1.0 | 6.19 ± 2.25 | 5.22 ± 1.56 | 2.99 ± 1.08 |
| 1.2 | 6.60 ± 2.65 | 5.54 ± 1.90 | 3.17 ± 1.32 |
| 1.4 | 6.85 ± 3.02 | 5.70 ± 2.24 | 3.55 ± 1.61 |
| 1.6 | 7.20 ± 3.38 | 5.88 ± 2.59 | 4.02 ± 1.82 |
| 1.8 | 7.67 ± 3.75 | 6.13 ± 2.95 | 4.24 ± 2.00 |
| 2.0 | 7.81 ± 4.07 | 6.49 ± 3.26 | 4.45 ± 2.22 |
| 2.2 | 7.98 ± 4.45 | 6.94 ± 3.54 | 4.62 ± 2.43 |
| 2.4 | 8.50 ± 4.84 | 7.44 ± 3.78 | 5.03 ± 2.62 |
| 2.6 | 9.21 ± 5.23 | 7.95 ± 4.01 | 5.30 ± 2.91 |
| 2.8 | 9.70 ± 5.55 | 8.30 ± 4.13 | 5.61 ± 3.21 |
| 3.0 | 10.11 ± 5.95 | 8.45 ± 4.24 | 6.03 ± 3.48 |
| 3.2 | 10.60 ± 6.40 | 8.53 ± 4.33 | 6.55 ± 3.71 |
| 3.4 | 11.42 ± 6.89 | 8.79 ± 4.41 | 6.72 ± 3.93 |
| 3.6 | 12.25 ± 7.38 | 9.07 ± 4.53 | 6.86 ± 4.17 |
| 3.8 | 12.71 ± 7.81 | 9.33 ± 4.68 | 7.29 ± 4.35 |
| 4.0 | 13.15 ± 8.25 | 9.58 ± 4.85 | 7.46 ± 4.56 |

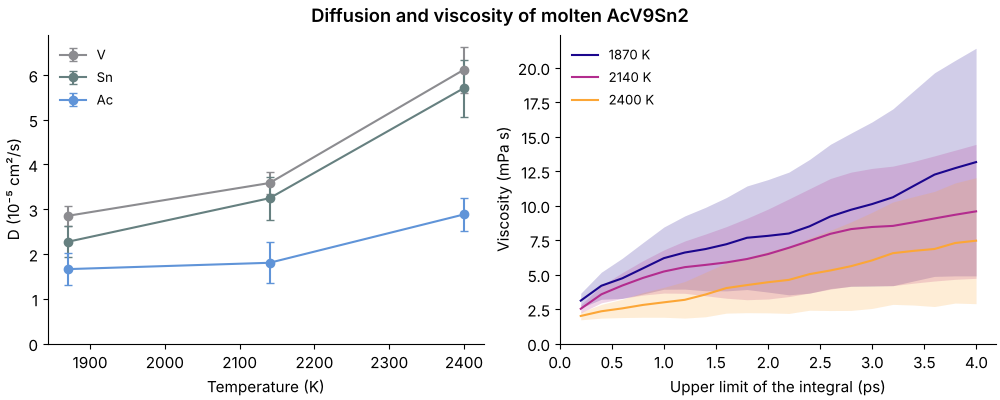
Each element's diffusion coefficient in molten AcV9Sn2 against temperature (left), and the Green–Kubo integral of its shear stress with its standard error (right). Its noise grows with the limit, so a viscosity is read from the first stretch that rises by under 15%, if there is one, and leaves out any later drift.

Noise grows with the limit, so the value taken is the mean over the first stretch, from 0.6, 1, 1.4 or 2 ps to twice that, in which the integral rises by under 15%. Half that stretch's change is added to its error in quadrature. Failing such a stretch the last is used, and gives only a lower limit if the rise is larger than the error. At 1870 K it is 10.31 ± 6.64 mPa s, from 2 to 4 ps. At 2140 K it is 8.26 ± 4.44 mPa s, from 2 to 4 ps. At 2400 K it is 5.99 ± 3.73 mPa s, from 2 to 4 ps.
